# Phonon polaritons: TbPrHf2F14, polymorph S42

The nominal charges in TbPrHf2F14 are Tb +3, Pr +3, Hf +4 and F -1.

The modes are from r²SCAN+rVV10, and the response to a field from r²SCAN, in our DFT code. The log of the vibrations tells of the 4f electrons.

Light and a polar vibration of the same frequency mix into a phonon polariton. Its wave vector is k = 2πν√ε(ν), where ε(ν) is ε∞ plus each mode's S/(ν₀² − ν²). The strengths S follow from the Born charges and the modes, and are printed in the log of the infrared spectrum.

With ε∞ of 2.551, 2.498 and 2.551 along x, y and z, and without damping, these give the following. A dash marks a negative permittivity, at which no wave travels. Only the diagonal is used, which is approximate in a crystal of this low symmetry.

| cm⁻¹ | ε xx | ε yy | ε zz | k/2π along x, y, z's fields (cm⁻¹) |
| --- | --- | --- | --- | --- |
| 10.4 | 9.13 | 10.54 | 10.09 | 31 34 33 |
| 20.4 | 9.22 | 10.70 | 10.28 | 62 67 65 |
| 30.4 | 9.36 | 11.00 | 10.66 | 93 101 99 |
| 40.4 | 9.61 | 11.69 | 11.41 | 125 138 136 |
| 50.4 | 10.06 | 12.10 | 13.38 | 160 175 184 |
| 60.4 | 13.59 | 14.57 | 41.13 | 223 231 387 |
| 70.4 | 9.84 | 12.02 | 5.08 | 221 244 159 |
| 80.4 | 10.91 | 11.65 | 6.16 | 266 274 199 |
| 90.4 | 12.03 | 13.57 | 9.49 | 314 333 279 |
| 100.4 | 14.00 | -973.16 | 11.54 | 376 – 341 |
| 110.4 | 20.34 | 9.86 | 12.87 | 498 347 396 |
| 120.4 | 27.13 | 5.72 | 11.76 | 627 288 413 |
| 130.4 | 12.11 | 9.30 | 9.97 | 454 398 412 |
| 140.4 | 39.97 | 12.49 | -19.16 | 888 496 – |
| 150.4 | -0.01 | 8.28 | 9.96 | – 433 475 |
| 160.4 | -16.68 | 95.06 | 14.81 | – 1564 617 |
| 170.4 | 3.51 | 19.10 | -14.41 | 319 745 – |
| 180.4 | 13.08 | -19.82 | 1.86 | 652 – 246 |
| 190.4 | -2.31 | 7.39 | 3.17 | – 518 339 |
| 200.4 | -6.71 | 26.91 | 16.79 | – 1040 821 |
| 210.4 | 3.21 | 0.88 | 9.04 | 377 197 633 |
| 220.4 | 6.80 | -2.39 | 10.28 | 575 – 707 |
| 230.4 | -6.84 | -12.87 | 17.26 | – – 957 |
| 240.4 | 6.78 | -4.28 | 268.17 | 626 – 3937 |
| 250.4 | 4.72 | -1.78 | -3.28 | 544 – – |
| 260.4 | -50.64 | -32.30 | 5.90 | – – 633 |
| 270.4 | 1.75 | -1.85 | 45.86 | 358 – 1831 |
| 280.4 | 26.63 | 0.18 | -10.50 | 1447 119 – |
| 290.4 | 0.23 | 1.40 | -6.32 | 140 344 – |
| 300.4 | 2.56 | 256.18 | -2.47 | 480 4808 – |
| 310.4 | 3.58 | 2.76 | -0.58 | 587 515 – |
| 320.4 | 94.84 | -0.41 | 4.54 | 3120 – 683 |
| 330.4 | 3.91 | 4.66 | 8.22 | 653 713 947 |
| 340.4 | 2.31 | 18.41 | 0.64 | 517 1460 273 |
| 350.4 | 556.71 | -11.96 | 425.77 | 8268 – 7230 |
| 360.4 | 2.03 | 0.47 | 2.64 | 514 248 585 |
| 370.4 | 3.52 | 0.05 | 4.14 | 695 84 754 |
| 380.4 | 20.15 | 1.87 | 21.19 | 1708 520 1751 |
| 390.4 | 2.63 | -1.96 | 3.78 | 634 – 759 |
| 400.4 | 3.87 | 4.35 | 6.95 | 788 835 1055 |
| 410.4 | 5.97 | 21.55 | 19.67 | 1002 1905 1820 |
| 420.4 | 7.16 | 5.89 | -6.21 | 1125 1020 – |
| 430.4 | 57.66 | 2.02 | 44.88 | 3268 612 2883 |
| 440.4 | -173.51 | -220.54 | -93.65 | – – – |
| 450.4 | 6.50 | 15.01 | 1.95 | 1149 1745 629 |
| 460.4 | 19.84 | -6.60 | 8.39 | 2051 – 1333 |
| 470.4 | 71.20 | -0.77 | 39.72 | 3969 – 2965 |
| 480.4 | -22.55 | -1.14 | -12.95 | – – – |
| 490.4 | -8.39 | 5.29 | -4.91 | – 1127 – |
| 500.4 | -5.17 | 218.77 | -2.78 | – 7401 – |
| 510.4 | -3.23 | -8.60 | -1.51 | – – – |
| 520.4 | -2.00 | -3.56 | -0.62 | – – – |
| 530.4 | -1.08 | -2.03 | 0.15 | – – 206 |
| 540.4 | -0.22 | -1.21 | 1.03 | – – 548 |
| 550.4 | 1.06 | -0.64 | 2.74 | 568 – 912 |
| 560.4 | 147.77 | -0.71 | 245.05 | 6812 – 8773 |
| 570.4 | -1.32 | -0.12 | -1.68 | – – – |
| 580.4 | -4.05 | 0.14 | -9.63 | – 215 – |
| 590.4 | -0.13 | 0.34 | -0.93 | – 343 – |
| 600.4 | 0.90 | 0.51 | -0.05 | 570 428 – |
| 610.4 | -5.19 | 0.66 | -1.63 | – 495 – |
| 620.4 | -0.47 | 0.80 | 0.01 | – 554 63 |
| 630.4 | 0.05 | 1.05 | 0.19 | 142 646 277 |
| 640.4 | 0.32 | 0.79 | 0.48 | 364 569 444 |
| 650.4 | 0.51 | 0.97 | 0.64 | 466 640 520 |
| 660.4 | 0.66 | 1.06 | 0.77 | 537 682 578 |
| 670.4 | 0.78 | 1.14 | 0.87 | 593 717 627 |
| 680.4 | 0.89 | 1.21 | 0.97 | 641 749 670 |
| 690.4 | 0.98 | 1.27 | 1.05 | 684 778 708 |
| 700.4 | 1.06 | 1.33 | 1.13 | 722 807 743 |
| 710.4 | 1.14 | 1.38 | 1.19 | 757 834 776 |
| 720.4 | 1.20 | 1.42 | 1.26 | 790 859 807 |
| 730.4 | 1.26 | 1.47 | 1.31 | 821 884 837 |
| 740.4 | 1.32 | 1.51 | 1.36 | 850 909 865 |
| 750.4 | 1.37 | 1.54 | 1.41 | 878 932 892 |
| 760.4 | 1.42 | 1.58 | 1.46 | 905 955 918 |
| 770.4 | 1.46 | 1.61 | 1.50 | 931 978 943 |
| 780.4 | 1.50 | 1.64 | 1.54 | 957 1000 967 |
| 790.4 | 1.54 | 1.67 | 1.57 | 981 1022 991 |

Where some of the whole tensor's principal values are negative and others positive the crystal is hyperbolic, and guides light on cones. These are the ranges over which the number of negative values stays the same, leaving out those narrower than 3 cm⁻¹:

| From (cm⁻¹) | To (cm⁻¹) | Signs |
| --- | --- | --- |
| 62 | 66 | one principal value negative |
| 100 | 104 | one principal value negative |
| 139 | 143 | one principal value negative |
| 143 | 149 | one principal value negative |
| 167 | 172 | one principal value negative |
| 174 | 178 | one principal value negative |
| 179 | 183 | one principal value negative |
| 187 | 191 | one principal value negative |
| 196 | 201 | one principal value negative |
| 207 | 210 | one principal value negative |
| 227 | 235 | two negative |
| 235 | 241 | one principal value negative |
| 244 | 254 | two negative |
| 264 | 268 | two negative |
| 269 | 273 | one principal value negative |
| 273 | 279 | two negative |
| 281 | 290 | two negative |
| 290 | 294 | one principal value negative |
| 296 | 300 | one principal value negative |
| 302 | 306 | one principal value negative |
| 307 | 313 | one principal value negative |
| 321 | 326 | one principal value negative |
| 329 | 332 | one principal value negative |
| 333 | 341 | one principal value negative |
| 343 | 346 | two negative |
| 367 | 370 | one principal value negative |
| 381 | 389 | one principal value negative |
| 415 | 424 | one principal value negative |
| 431 | 435 | one principal value negative |
| 440 | 444 | two negative |
| 448 | 453 | one principal value negative |
| 454 | 459 | two negative |
| 462 | 473 | two negative |
| 473 | 479 | two negative |
| 481 | 490 | two negative |
| 491 | 495 | two negative |
| 495 | 501 | one principal value negative |
| 501 | 506 | two negative |
| 507 | 557 | two negative |
| 561 | 574 | all three negative |
| 575 | 579 | one principal value negative |
| 580 | 591 | two negative |
| 591 | 607 | one principal value negative |
| 609 | 632 | one principal value negative |

A flat face binds a surface polariton near where ε rises through −1, and a small sphere resonates where it rises through −2. Taking each axis as if it were isotropic, and leaving out crossings that lie within 1 cm⁻¹ of a mode with strength along that axis:

| Axis | ε = −1 (cm⁻¹) | ε = −2 (cm⁻¹) |
| --- | --- | --- |
| x | 116, 150, 162, 166, 191, 203, 206, 234, 246, 288, 324, 330, 337, 344, 353, 385, 434, 531, 572, 584, 616 | 115, 150, 162, 166, 190, 202, 205, 233, 245, 266, 287, 324, 336, 344, 353, 384, 434, 520, 568, 581, 613 |
| y | 75, 104, 118, 167, 174, 183, 187, 210, 221, 253, 262, 273, 346, 359, 368, 414, 429, 444, 470, 480, 544, 560 | 75, 103, 118, 167, 174, 183, 186, 210, 221, 244, 250, 262, 270, 346, 352, 366, 413, 429, 443, 467, 531 |
| z | 66, 166, 177, 188, 252, 305, 309, 337, 352, 384, 423, 437, 444, 516, 572, 590, 611 | 65, 166, 176, 188, 251, 302, 336, 352, 384, 423, 436, 506, 570, 585, 610 |

With a break of under 0.5 cm⁻¹ taken as none, the widest band in which ε is under −1 is 472.8–531.3 cm⁻¹ along x, 506.7–543.8 cm⁻¹ along y and 472.8–515.8 cm⁻¹ along z. Such a band can end within 1 cm⁻¹ of a mode, and so at a crossing that the table leaves out.

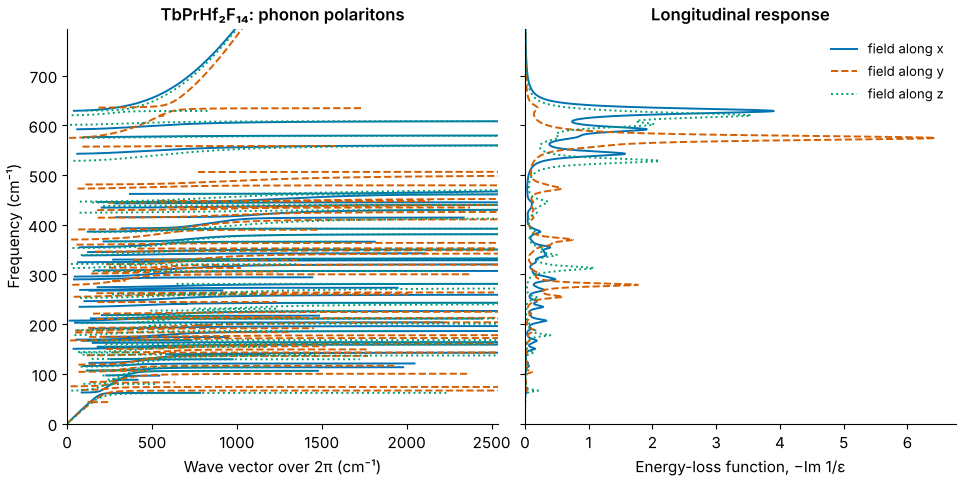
Left: the dispersion of light in polymorph S42 of TbPrHf2F14, without damping, for a field along each Cartesian axis. No wave travels where a curve is missing. Right: the energy-loss function with the assumed widths, which peaks at the longitudinal frequencies.

The widest ranges over which it is hyperbolic without a break, on a grid with steps of 0.13 cm⁻¹, are 481–560, 260–307 and 440–479 cm⁻¹.
